# Thermoelectric transport: Ce2CuSi3S9F, polymorph F1

The bands are VASP's, in r²SCAN, with a Hubbard U where the polymorph has one.

The nominal charges in Ce2CuSi3S9F are Ce +3, Cu +1, Si +4, S -2 and F -1.

## Thermoelectric transport in Ce2CuSi3S9F (F1)

The values are those of state F1-1, which stands for the polymorph. The bands, and any rates of scattering, are those of the calculation of the carriers.

### From the bands alone

The Seebeck coefficient S is the mean entropy that a carrier takes with it, over its charge. It depends on how the time between collisions changes with energy, and not on its size, so with few carriers, all of one kind, the bands nearly settle it. Rigid bands are filled to each doping. Two simple models show how much it hangs on the scattering: one time for all carriers, and a rate in proportion to the density of states, as sound waves give. σ/τ is the conductivity for each second of that one time. A mean S is tr(σS)/tr σ, in which each direction counts by its conductivity, so off-diagonal terms can put it outside the three entries shown. The second model's rate can turn the sign of S, which is that model's doing and no prediction. Where heat excites about as many carriers as the doping gives, electrons and holes cancel in S, which then hangs on the gap and on the ratio of their times.

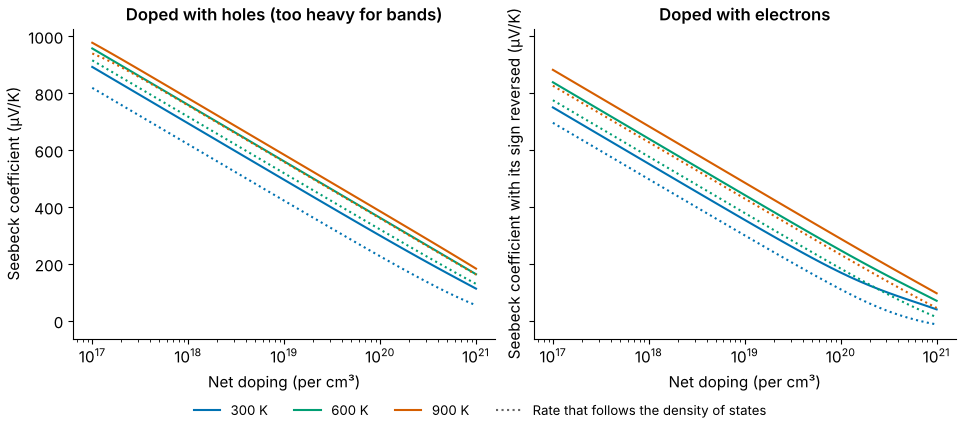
The Seebeck coefficient of Ce2CuSi3S9F (F1) from its bands alone, for grains side by side. Solid lines give every carrier the same time between collisions, and dotted ones a rate of scattering in proportion to the density of states. Where the carriers are too heavy for bands, the values are only formal.

With holes, which are too heavy for band transport, so that these are formal values, BoltzTraP2's sums give the following, with S in μV/K:

| T (K) | Net doping per cm³ | Fermi level into the band (eV) | S xx | S yy | S zz | Mean S | Mean S in the second model | σ/τ (S/(m s)) |
| --- | --- | --- | --- | --- | --- | --- | --- | --- |
| 300 | 10¹⁷ | −0.217 | +887 | +895 | +890 | +892 | +819 | 3.71×10¹⁴ |
| 300 | 3×10¹⁷ | −0.189 | +792 | +801 | +795 | +797 | +724 | 1.11×10¹⁵ |
| 300 | 10¹⁸ | −0.158 | +689 | +697 | +692 | +694 | +620 | 3.71×10¹⁵ |
| 300 | 3×10¹⁸ | −0.129 | +594 | +602 | +597 | +599 | +526 | 1.11×10¹⁶ |
| 300 | 10¹⁹ | −0.098 | +491 | +499 | +493 | +495 | +422 | 3.69×10¹⁶ |
| 300 | 3×10¹⁹ | −0.069 | +397 | +404 | +399 | +401 | +328 | 1.10×10¹⁷ |
| 300 | 10²⁰ | −0.037 | +295 | +302 | +297 | +299 | +227 | 3.53×10¹⁷ |
| 300 | 3×10²⁰ | −0.006 | +206 | +209 | +207 | +208 | +138 | 9.69×10¹⁷ |
| 300 | 10²¹ | +0.033 | +116 | +111 | +112 | +113 | +54 | 2.50×10¹⁸ |
| 600 | 10¹⁷ | −0.498 | +960 | +961 | +953 | +957 | +915 | 1.79×10¹⁴ |
| 600 | 3×10¹⁷ | −0.441 | +866 | +867 | +858 | +862 | +821 | 5.36×10¹⁴ |
| 600 | 10¹⁸ | −0.378 | +762 | +763 | +754 | +759 | +717 | 1.79×10¹⁵ |
| 600 | 3×10¹⁸ | −0.322 | +667 | +668 | +660 | +664 | +622 | 5.36×10¹⁵ |
| 600 | 10¹⁹ | −0.259 | +564 | +565 | +556 | +560 | +519 | 1.78×10¹⁶ |
| 600 | 3×10¹⁹ | −0.202 | +469 | +470 | +461 | +466 | +424 | 5.33×10¹⁶ |
| 600 | 10²⁰ | −0.139 | +365 | +366 | +358 | +362 | +321 | 1.75×10¹⁷ |
| 600 | 3×10²⁰ | −0.081 | +271 | +272 | +263 | +267 | +228 | 5.04×10¹⁷ |
| 600 | 10²¹ | −0.011 | +169 | +169 | +158 | +164 | +130 | 1.47×10¹⁸ |
| 900 | 10¹⁷ | −0.789 | +974 | +985 | +972 | +977 | +939 | 1.19×10¹⁴ |
| 900 | 3×10¹⁷ | −0.703 | +887 | +892 | +879 | +885 | +859 | 3.57×10¹⁴ |
| 900 | 10¹⁸ | −0.610 | +784 | +789 | +776 | +782 | +756 | 1.19×10¹⁵ |
| 900 | 3×10¹⁸ | −0.525 | +689 | +694 | +681 | +687 | +662 | 3.57×10¹⁵ |
| 900 | 10¹⁹ | −0.431 | +586 | +590 | +577 | +583 | +558 | 1.19×10¹⁶ |
| 900 | 3×10¹⁹ | −0.346 | +491 | +495 | +482 | +489 | +463 | 3.55×10¹⁶ |
| 900 | 10²⁰ | −0.252 | +387 | +392 | +378 | +385 | +360 | 1.17×10¹⁷ |
| 900 | 3×10²⁰ | −0.164 | +292 | +297 | +283 | +289 | +265 | 3.42×10¹⁷ |
| 900 | 10²¹ | −0.063 | +185 | +191 | +176 | +183 | +162 | 1.03×10¹⁸ |

With four different tenths of the k-points left out of the fit, the mean S at 300 K and 10¹⁹ holes per cm³ is +497.1, +492.4, +491.8 and +496.7.

With electrons, BoltzTraP2's sums give the following, with S in μV/K:

| T (K) | Net doping per cm³ | Fermi level into the band (eV) | S xx | S yy | S zz | Mean S | Mean S in the second model | σ/τ (S/(m s)) |
| --- | --- | --- | --- | --- | --- | --- | --- | --- |
| 300 | 10¹⁷ | −0.166 | −747 | −745 | −781 | −750 | −696 | 2.28×10¹⁵ |
| 300 | 3×10¹⁷ | −0.137 | −652 | −650 | −687 | −655 | −601 | 6.85×10¹⁵ |
| 300 | 10¹⁸ | −0.106 | −549 | −547 | −583 | −551 | −497 | 2.28×10¹⁶ |
| 300 | 3×10¹⁸ | −0.077 | −454 | −452 | −489 | −457 | −403 | 6.84×10¹⁶ |
| 300 | 10¹⁹ | −0.045 | −351 | −350 | −386 | −354 | −300 | 2.27×10¹⁷ |
| 300 | 3×10¹⁹ | −0.013 | −259 | −258 | −294 | −263 | −207 | 6.75×10¹⁷ |
| 300 | 10²⁰ | +0.029 | −165 | −166 | −200 | −169 | −110 | 2.16×10¹⁸ |
| 300 | 3×10²⁰ | +0.081 | −95 | −97 | −131 | −101 | −36 | 5.68×10¹⁸ |
| 300 | 10²¹ | +0.160 | −32 | −28 | −71 | −40 | +13 | 1.25×10¹⁹ |
| 600 | 10¹⁷ | −0.393 | −832 | −830 | −875 | −838 | −775 | 1.63×10¹⁵ |
| 600 | 3×10¹⁷ | −0.336 | −737 | −736 | −781 | −744 | −680 | 4.88×10¹⁵ |
| 600 | 10¹⁸ | −0.274 | −633 | −632 | −677 | −640 | −577 | 1.63×10¹⁶ |
| 600 | 3×10¹⁸ | −0.217 | −539 | −537 | −582 | −545 | −482 | 4.87×10¹⁶ |
| 600 | 10¹⁹ | −0.154 | −435 | −434 | −479 | −442 | −379 | 1.62×10¹⁷ |
| 600 | 3×10¹⁹ | −0.096 | −342 | −340 | −385 | −348 | −285 | 4.79×10¹⁷ |
| 600 | 10²⁰ | −0.029 | −241 | −239 | −284 | −247 | −183 | 1.53×10¹⁸ |
| 600 | 3×10²⁰ | +0.041 | −153 | −151 | −194 | −160 | −96 | 4.10×10¹⁸ |
| 600 | 10²¹ | +0.137 | −63 | −58 | −98 | −70 | −12 | 9.60×10¹⁸ |
| 900 | 10¹⁷ | −0.650 | −875 | −874 | −912 | −882 | −826 | 1.11×10¹⁵ |
| 900 | 3×10¹⁷ | −0.565 | −781 | −779 | −817 | −787 | −731 | 3.34×10¹⁵ |
| 900 | 10¹⁸ | −0.472 | −677 | −675 | −714 | −684 | −628 | 1.11×10¹⁶ |
| 900 | 3×10¹⁸ | −0.387 | −582 | −581 | −619 | −589 | −533 | 3.33×10¹⁶ |
| 900 | 10¹⁹ | −0.293 | −479 | −477 | −515 | −485 | −429 | 1.11×10¹⁷ |
| 900 | 3×10¹⁹ | −0.207 | −384 | −383 | −421 | −391 | −335 | 3.29×10¹⁷ |
| 900 | 10²⁰ | −0.110 | −281 | −280 | −317 | −288 | −232 | 1.06×10¹⁸ |
| 900 | 3×10²⁰ | −0.016 | −189 | −187 | −224 | −196 | −140 | 2.91×10¹⁸ |
| 900 | 10²¹ | +0.104 | −90 | −88 | −120 | −97 | −45 | 7.31×10¹⁸ |

With four different tenths of the k-points left out of the fit, the mean S at 300 K and 10¹⁹ electrons per cm³ is −354.0, −354.8, −353.2 and −353.2.

### Limits

The error bar on a Seebeck coefficient from the bands alone is its largest change when a tenth of the k-points is left out of the fit. That covers the sampling alone, and not the functional or the model. Along (−0.09, 0.00, 1.00) the electrons' mass is over 3, so their motion that way would be by hopping, and band transport's values along it aren't to be believed. Two of the holes' bands meet within 0.1 eV of the edge. The series rounds such a crossing, which can move the mass by more than its error bar. Spin–orbit coupling is left out of F1-1, though heavy elements make up much of a band edge in the run that relaxed the cell, so that side's mass is uncertain. U − J is 6.3 eV on Ce f, as fixed by linear response in this compound. The moments were started opposed, as in the lowest of the calculated orders, and the cell ended with 0.0 μB. That state is kept at every temperature. Spin–orbit coupling is left out, though it's strong in the open f shell of Ce. So the moments are of spin alone, and wherever f states carry the current these values may be off by far more than their error bars. Any open shell's filling is the one in which the run settled, and wasn't compared with others. These Seebeck coefficients rest on that run's bands, so they're less sure than their bars. No power factor is given. Moments that heat has disordered would scatter the carriers and change their bands, which this calculation leaves out. The holes are so heavy that they may hop, and the Seebeck coefficient of a band then doesn't apply. The bands are taken as rigid, and as they are at 0 K. Whether the crystal can be doped so far, or survives these temperatures, isn't decided here.

Further known sources of error: the choice of spin order or orbital filling.
